# The search for the structures of Zn4HI7

The nominal charges in Zn4HI7 are Zn +2, H -1 and I -1. A search relaxed 32849 starts, in cells of up to 60 atoms, and found 2897 distinct states, numbered from the lowest. These energies come from a learned interatomic potential, not from DFT, and are for static structures at zero pressure. They are in meV per atom above the lowest state. A structure is given by its space group, its conventional cell in Å and degrees, and one atom of each site, with its Wyckoff position and fractional coordinates. Wave vectors and meshes refer to the primitive cell that was calculated, which isn't always the one printed. An atom's neighbours are those within 1.2 times the distance of its nearest, with each distance scaled by the two atoms' covalent radii, and any within the sum of those radii.

## The course of the search

Of the states, 43 lie within 5 meV/atom of the lowest, 154 within 10, 1415 within 25, 2101 within 50 and 2803 within 100. After the first search, 3 more lineages each began from starts of their own, and then all were merged. Before the merger the first search ended at 0.0 meV/atom, and the others at +7.8, +3.1 and +1.1. No start reached the lowest state directly: it came from changing or reordering another, so a lower state may well exist. Within 50 meV/atom of it, starts reached 2100 states, 1456 of them only once and 204 twice. By the Chao1 estimate about 5167 more in that range were missed.

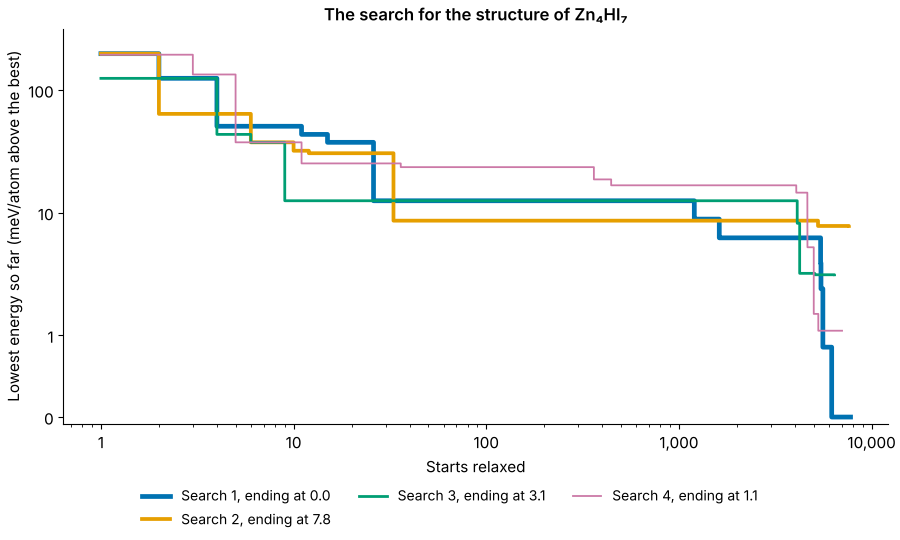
The lowest energy against the number of starts in 4 independent searches, which ended at 0.0, 7.8, 3.1 and 1.1 meV/atom above the lowest state. They were then merged, and 3,960 more starts, not shown, found nothing lower. The energy axis is linear up to 1 meV/atom and logarithmic above.

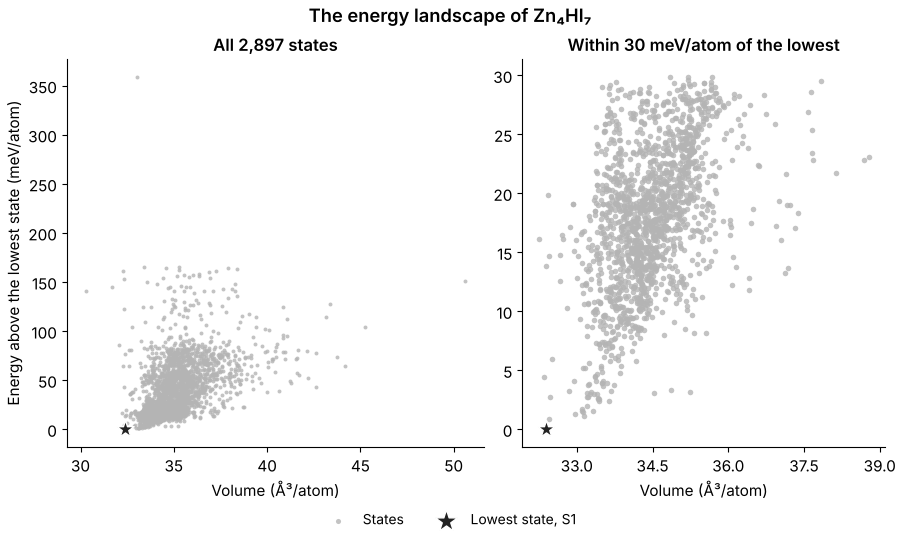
The energy and volume of the 2,897 states that the search relaxed fully, of which 1,644 lie within 30 meV/atom of the lowest. The lowest, S1, has space group P1 and 32.38 Å³/atom. Only the lower starts were followed to the end, so high states are under-counted.

## The low-lying structures

S1, with 24 atoms in the cell that was calculated:
P1; a 4.139, b 4.215, c 44.591, α 90.0, β 87.4, γ 90.0
Zn 0.902 0.899 0.369
Zn 0.537 0.396 0.094
Zn 0.470 0.399 0.232
Zn 0.103 0.758 0.959
Zn 0.123 0.258 0.918
Zn 0.264 0.396 0.647
Zn 0.692 0.896 0.783
Zn 0.834 0.899 0.508
H 0.105 0.373 0.954
H 0.121 0.873 0.923
I 0.988 0.398 0.196
I 0.851 0.399 0.473
I 0.453 0.899 0.268
I 0.587 0.914 0.991
I 0.055 0.398 0.058
I 0.920 0.399 0.334
I 0.384 0.899 0.405
I 0.520 0.896 0.129
I 0.710 0.397 0.748
I 0.174 0.898 0.820
I 0.316 0.899 0.544
I 0.782 0.397 0.610
I 0.639 0.414 0.886
I 0.246 0.896 0.682
Zn has 4 H/I at 1.63–2.63 Å (uncounted ones from 2.60).
Volume 32.38 Å³/atom. Energy 0.0 meV/atom.
By those neighbours, the Zn polyhedra share corners with one another and form sheets. All the bonds between cations and anions together form sheets.

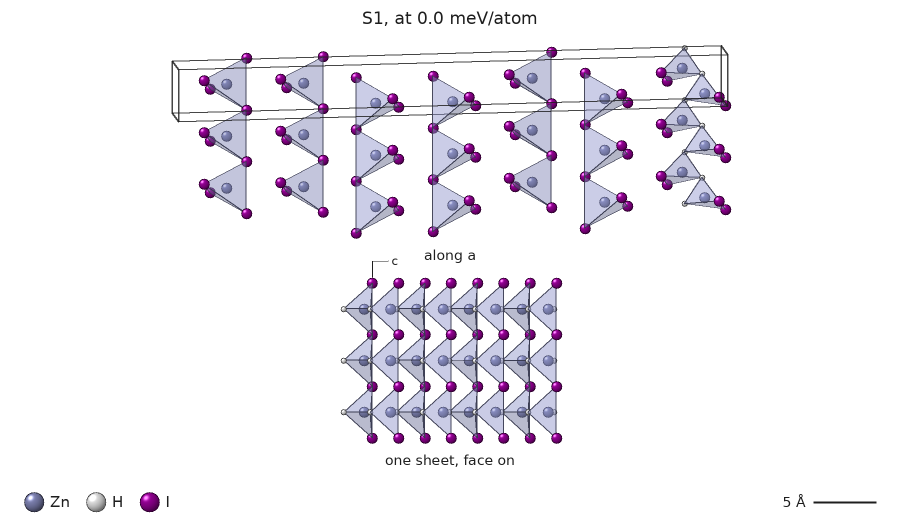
S1, at 0.0 meV/atom, seen along a (above) and as one sheet, face on (below), with its conventional cell outlined. Polyhedra are drawn round Zn.

S2, with 24 atoms in the cell that was calculated:
P1; a 4.137, b 4.212, c 44.725, α 90.0, β 87.4, γ 90.0
Zn 0.926 0.761 0.369
Zn 0.558 0.269 0.094
Zn 0.492 0.263 0.232
Zn 0.126 0.631 0.959
Zn 0.146 0.131 0.919
Zn 0.287 0.264 0.645
Zn 0.217 0.264 0.784
Zn 0.856 0.763 0.507
H 0.128 0.246 0.955
H 0.144 0.747 0.923
I 0.010 0.264 0.196
I 0.874 0.263 0.472
I 0.475 0.763 0.268
I 0.610 0.787 0.992
I 0.076 0.272 0.058
I 0.944 0.261 0.333
I 0.408 0.761 0.405
I 0.541 0.769 0.129
I 0.735 0.263 0.748
I 0.199 0.763 0.819
I 0.338 0.763 0.543
I 0.805 0.265 0.609
I 0.663 0.290 0.886
I 0.270 0.764 0.681
Zn has 4 H/I at 1.63–2.63 Å (uncounted ones from 2.60).
Volume 32.44 Å³/atom. Energy +0.9 meV/atom.
By those neighbours, the Zn polyhedra share corners with one another and form sheets. All the bonds between cations and anions together form sheets.

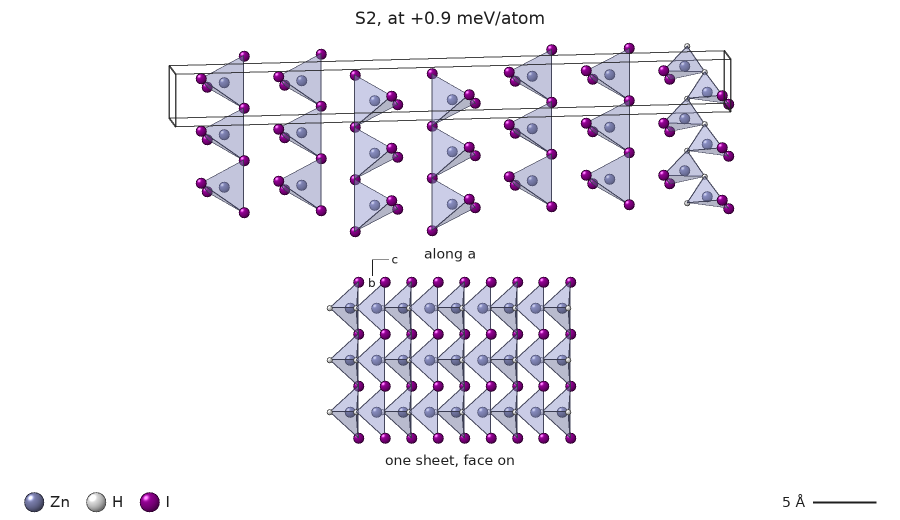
S2, at +0.9 meV/atom, seen along a (above) and as one sheet, face on (below), with its conventional cell outlined. Polyhedra are drawn round Zn.

S3, with 24 atoms in the cell that was calculated:
C2; a 13.928, b 5.222, c 22.442, α 90.0, β 102.9, γ 90.0
Zn 4c 0.193 0.954 0.932
Zn 4c 0.190 0.885 0.699
Zn 4c 0.159 0.365 0.832
Zn 4c 0.230 0.387 0.566
H 4c 0.223 0.159 0.883
I 4c 0.293 0.640 0.794
I 4c 0.092 0.638 0.603
I 4c 0.329 0.138 0.662
I 4c 0.053 0.142 0.736
I 4c 0.648 0.673 0.027
I 4c 0.044 0.659 0.881
I 4c 0.131 0.138 0.471
Zn has 4 H/I at 1.66–2.64 Å.
Volume 33.15 Å³/atom. Energy +1.1 meV/atom.
By those neighbours, the Zn polyhedra share corners with one another and form sheets. All the bonds between cations and anions together form sheets.

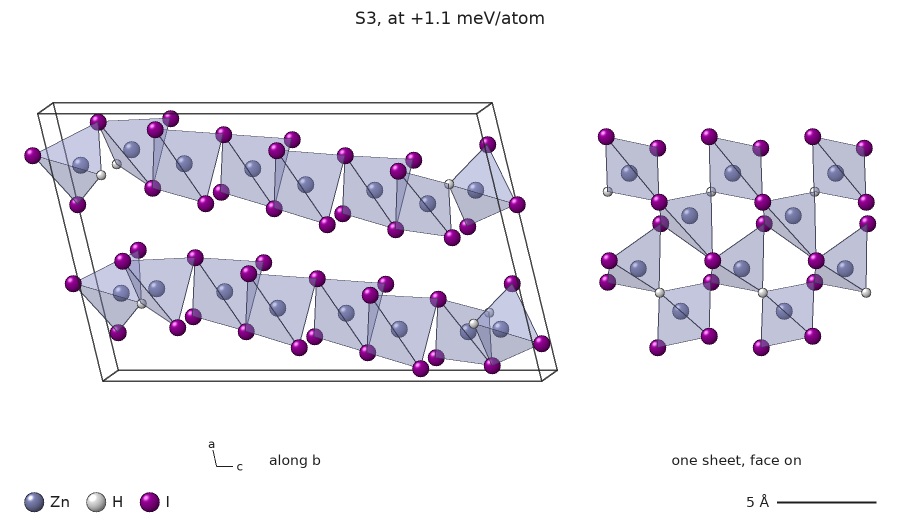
S3, at +1.1 meV/atom, seen along b (left) and as one sheet, face on (right), with its conventional cell outlined. Polyhedra are drawn round Zn.

S4, with 24 atoms in the cell that was calculated:
P1; a 5.372, b 7.495, c 21.257, α 90.7, β 97.3, γ 111.0
Zn 0.735 0.639 0.892
Zn 0.317 0.433 0.226
Zn 0.677 0.462 0.125
Zn 0.244 0.490 0.024
Zn 0.791 0.284 0.358
Zn 0.249 0.801 0.758
Zn 0.762 0.961 0.625
Zn 0.275 0.121 0.492
H 0.465 0.347 0.175
H 0.530 0.576 0.075
I 0.912 0.144 0.258
I 0.665 0.582 0.328
I 0.142 0.704 0.185
I 0.840 0.219 0.066
I 0.343 0.341 0.922
I 0.098 0.780 0.992
I 0.864 0.504 0.792
I 0.613 0.936 0.858
I 0.378 0.663 0.659
I 0.128 0.098 0.724
I 0.891 0.824 0.525
I 0.641 0.258 0.591
I 0.405 0.986 0.392
I 0.154 0.418 0.459
Zn has 4 H/I at 1.67–2.65 Å.
Volume 32.97 Å³/atom. Energy +1.3 meV/atom.
By those neighbours, the Zn polyhedra share corners with one another and form sheets. All the bonds between cations and anions together form sheets.

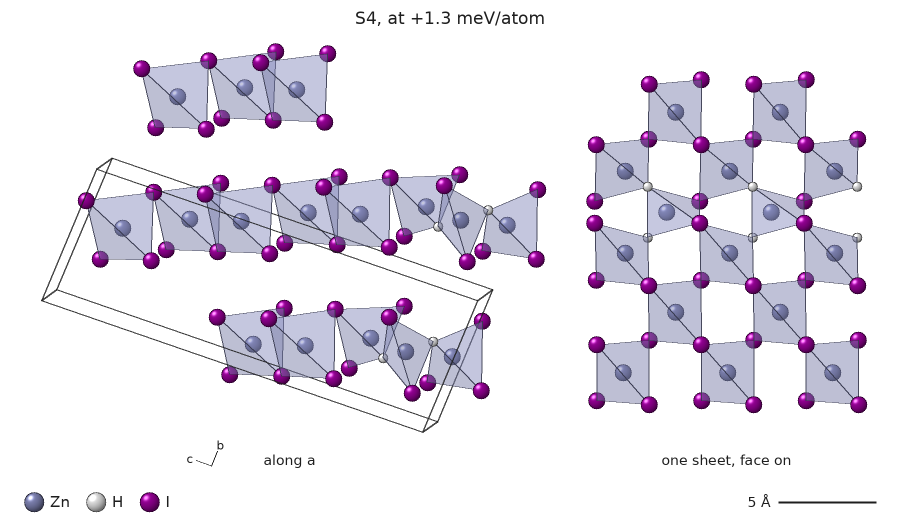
S4, at +1.3 meV/atom, seen along a (left) and as one sheet, face on (right), with its conventional cell outlined. Polyhedra are drawn round Zn.

S5, with 24 atoms in the cell that was calculated:
P1; a 5.205, b 7.422, c 22.101, α 96.0, β 90.0, γ 110.5
Zn 0.070 0.265 0.079
Zn 0.118 0.500 0.313
Zn 0.499 0.299 0.179
Zn 0.698 0.700 0.447
Zn 0.303 0.733 0.546
Zn 0.164 0.499 0.813
Zn 0.728 0.625 0.680
Zn 0.604 0.373 0.946
H 0.331 0.375 0.129
H 0.454 0.623 0.496
I 0.928 0.606 0.218
I 0.822 0.393 0.407
I 0.533 0.814 0.351
I 0.219 0.185 0.274
I 0.203 0.085 0.983
I 0.652 0.017 0.128
I 0.934 0.545 0.040
I 0.058 0.789 0.775
I 0.768 0.209 0.850
I 0.495 0.663 0.908
I 0.330 0.335 0.718
I 0.887 0.453 0.585
I 0.133 0.981 0.497
I 0.616 0.914 0.642
Zn has 4 H/I at 1.66–2.64 Å.
Volume 33.11 Å³/atom. Energy +1.5 meV/atom.
By those neighbours, the Zn polyhedra share corners with one another and form sheets. All the bonds between cations and anions together form sheets.

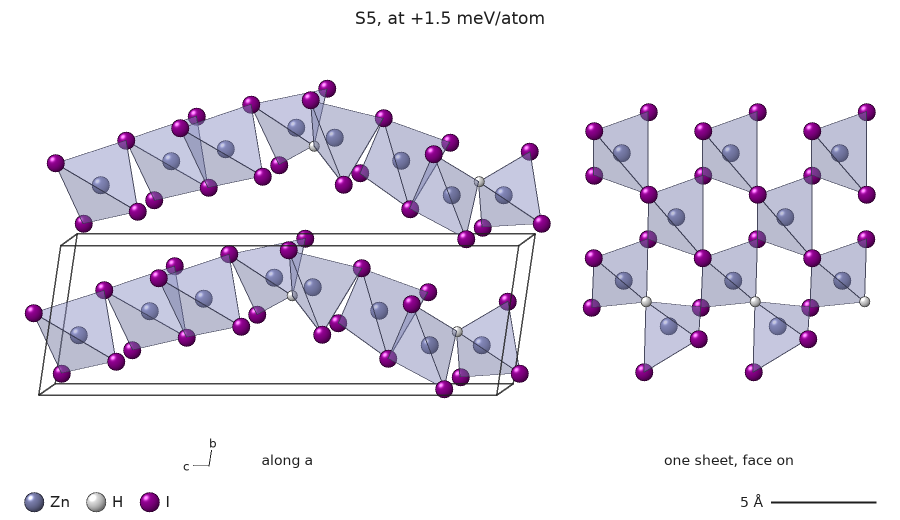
S5, at +1.5 meV/atom, seen along a (left) and as one sheet, face on (right), with its conventional cell outlined. Polyhedra are drawn round Zn.

S6, with 24 atoms in the cell that was calculated:
P1; a 5.210, b 7.419, c 21.952, α 90.0, β 90.0, γ 69.5
Zn 0.756 0.656 0.862
Zn 0.498 0.174 0.262
Zn 0.900 0.328 0.128
Zn 0.314 0.500 0.995
Zn 0.909 0.175 0.362
Zn 0.168 0.657 0.762
Zn 0.766 0.503 0.628
Zn 0.352 0.331 0.495
H 0.657 0.268 0.312
H 0.008 0.564 0.812
I 0.336 0.910 0.312
I 0.075 0.467 0.223
I 0.794 0.026 0.166
I 0.495 0.631 0.090
I 0.212 0.197 0.033
I 0.906 0.802 0.958
I 0.628 0.362 0.900
I 0.330 0.921 0.812
I 0.872 0.805 0.666
I 0.591 0.364 0.723
I 0.453 0.634 0.533
I 0.171 0.200 0.591
I 0.038 0.469 0.400
I 0.760 0.029 0.458
Zn has 4 H/I at 1.66–2.64 Å.
Volume 33.11 Å³/atom. Energy +1.5 meV/atom.
By those neighbours, the Zn polyhedra share corners with one another and form sheets. All the bonds between cations and anions together form sheets.

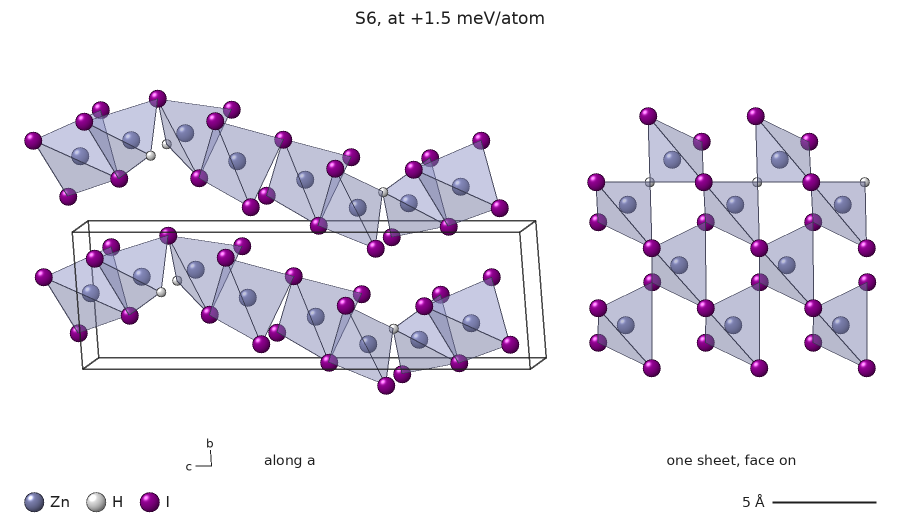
S6, at +1.5 meV/atom, seen along a (left) and as one sheet, face on (right), with its conventional cell outlined. Polyhedra are drawn round Zn.

S7, with 24 atoms in the cell that was calculated:
C2; a 13.871, b 5.191, c 22.809, α 90.0, β 103.2, γ 90.0
Zn 4c 0.844 0.559 0.166
Zn 4c 0.771 0.092 0.436
Zn 4c 0.192 0.148 0.933
Zn 4c 0.188 0.081 0.704
H 4c 0.780 0.353 0.116
I 4c 0.871 0.342 0.530
I 4c 0.041 0.854 0.883
I 4c 0.951 0.343 0.262
I 4c 0.680 0.339 0.339
I 4c 0.352 0.868 0.973
I 4c 0.708 0.829 0.203
I 4c 0.903 0.836 0.393
Zn has 4 H/I at 1.66–2.64 Å.
Volume 33.31 Å³/atom. Energy +1.6 meV/atom.
By those neighbours, the Zn polyhedra share corners and edges with one another and form sheets. All the bonds between cations and anions together form sheets.

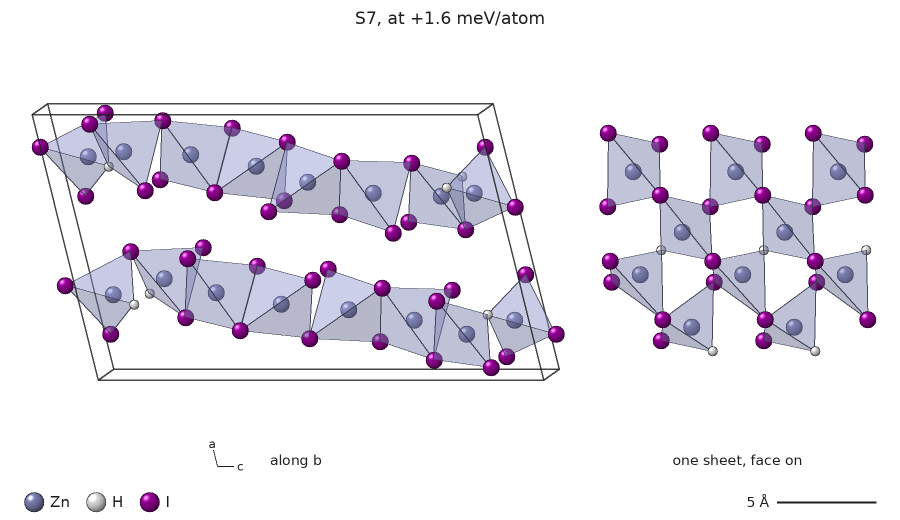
S7, at +1.6 meV/atom, seen along b (left) and as one sheet, face on (right), with its conventional cell outlined. Polyhedra are drawn round Zn.

S8, with 48 atoms in the cell that was calculated:
P1; a 5.284, b 7.451, c 43.292, α 94.2, β 90.0, γ 110.8
Zn 0.757 0.461 0.058
Zn 0.786 0.522 0.389
Zn 0.369 0.722 0.454
Zn 0.003 0.783 0.504
Zn 0.179 0.307 0.323
Zn 0.363 0.671 0.124
Zn 0.968 0.882 0.190
Zn 0.574 0.094 0.256
Zn 0.428 0.842 0.554
Zn 0.108 0.033 0.874
Zn 0.535 0.061 0.924
Zn 0.151 0.251 0.991
Zn 0.646 0.149 0.806
Zn 0.044 0.041 0.620
Zn 0.621 0.234 0.688
Zn 0.224 0.265 0.738
H 0.116 0.651 0.479
H 0.367 0.139 0.899
H 0.248 0.915 0.530
H 0.377 0.158 0.713
I 0.884 0.209 0.371
I 0.589 0.619 0.340
I 0.493 0.418 0.438
I 0.201 0.834 0.405
I 0.802 0.010 0.477
I 0.852 0.148 0.040
I 0.559 0.564 0.009
I 0.457 0.358 0.106
I 0.164 0.774 0.076
I 0.063 0.569 0.172
I 0.770 0.984 0.142
I 0.668 0.781 0.239
I 0.375 0.195 0.208
I 0.275 0.994 0.305
I 0.981 0.407 0.274
I 0.244 0.859 0.825
I 0.973 0.314 0.854
I 0.690 0.785 0.899
I 0.252 0.941 0.973
I 0.960 0.363 0.943
I 0.575 0.555 0.532
I 0.148 0.729 0.604
I 0.857 0.146 0.571
I 0.746 0.932 0.669
I 0.458 0.351 0.638
I 0.053 0.511 0.712
I 0.809 0.984 0.758
I 0.534 0.439 0.786
Zn has 4 H/I at 1.67–2.65 Å.
Volume 33.10 Å³/atom. Energy +1.7 meV/atom.
By those neighbours, the Zn polyhedra share corners with one another and form sheets. All the bonds between cations and anions together form sheets.

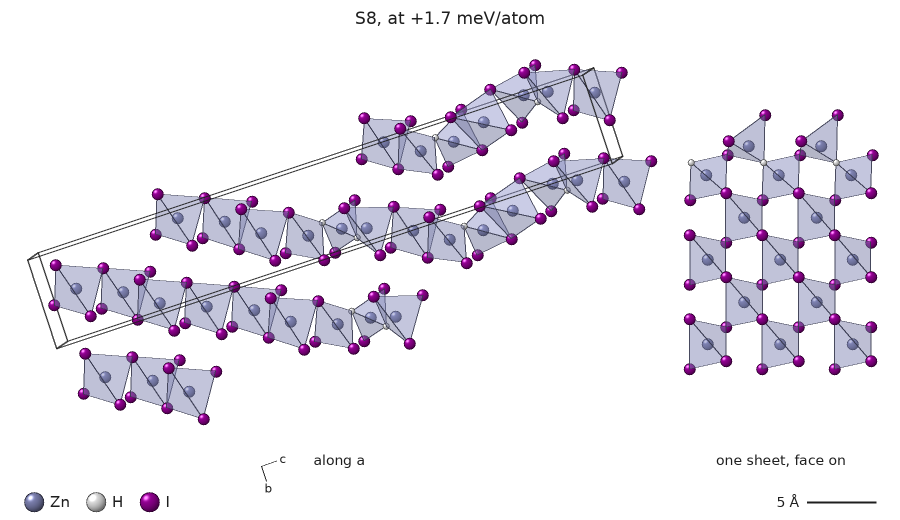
S8, at +1.7 meV/atom, seen along a (left) and as one sheet, face on (right), with its conventional cell outlined. Polyhedra are drawn round Zn.

S9, with 48 atoms in the cell that was calculated:
P1; a 5.208, b 13.856, c 22.238, α 83.4, β 90.0, γ 89.9
Zn 0.823 0.851 0.929
Zn 0.236 0.633 0.297
Zn 0.824 0.650 0.198
Zn 0.306 0.750 0.063
Zn 0.756 0.688 0.431
Zn 0.233 0.870 0.829
Zn 0.756 0.815 0.696
Zn 0.258 0.751 0.563
Zn 0.739 0.371 0.832
Zn 0.324 0.145 0.193
Zn 0.806 0.250 0.063
Zn 0.326 0.353 0.931
Zn 0.737 0.128 0.291
Zn 0.260 0.317 0.702
Zn 0.268 0.251 0.561
Zn 0.768 0.187 0.433
H 0.029 0.688 0.247
H 0.028 0.814 0.879
H 0.530 0.184 0.242
H 0.531 0.315 0.881
I 0.512 0.774 0.335
I 0.012 0.543 0.393
I 0.529 0.509 0.248
I 0.546 0.803 0.157
I 0.046 0.593 0.102
I 0.045 0.907 0.024
I 0.547 0.697 0.968
I 0.527 0.993 0.879
I 0.011 0.960 0.733
I 0.511 0.729 0.791
I 0.509 0.896 0.601
I 0.010 0.669 0.658
I 0.010 0.833 0.468
I 0.511 0.605 0.526
I 0.036 0.003 0.244
I 0.049 0.301 0.158
I 0.550 0.091 0.098
I 0.548 0.409 0.026
I 0.050 0.199 0.969
I 0.033 0.495 0.881
I 0.522 0.462 0.736
I 0.007 0.229 0.794
I 0.013 0.391 0.604
I 0.517 0.177 0.658
I 0.516 0.334 0.467
I 0.018 0.103 0.527
I 0.006 0.265 0.335
I 0.517 0.046 0.390
Zn has 4 H/I at 1.66–2.64 Å.
Volume 33.21 Å³/atom. Energy +2.0 meV/atom.
By those neighbours, the Zn polyhedra share corners and edges with one another and form sheets. All the bonds between cations and anions together form sheets.

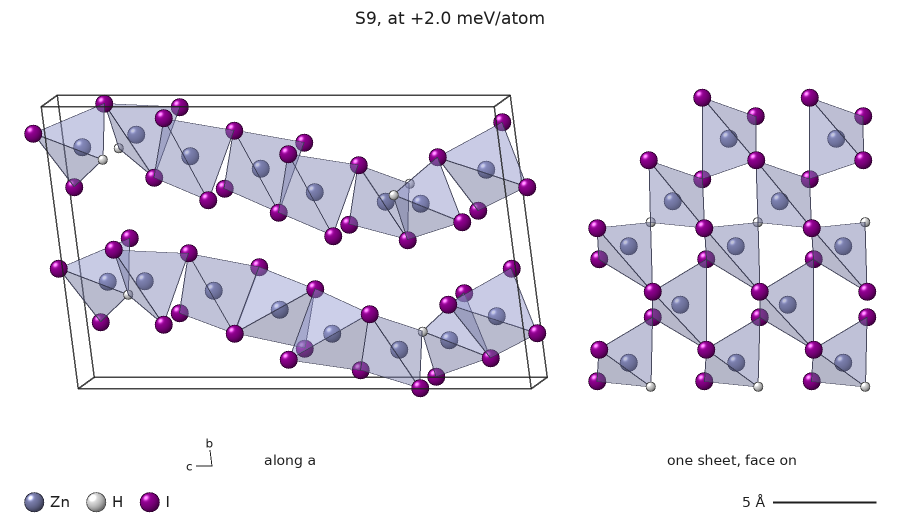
S9, at +2.0 meV/atom, seen along a (left) and as one sheet, face on (right), with its conventional cell outlined. Polyhedra are drawn round Zn.

S10, with 24 atoms in the cell that was calculated:
P1; a 5.227, b 7.399, c 22.387, α 83.4, β 83.3, γ 69.5
Zn 0.062 0.211 0.978
Zn 0.604 0.793 0.249
Zn 0.127 0.134 0.747
Zn 0.682 0.375 0.508
Zn 0.570 0.019 0.108
Zn 0.509 0.237 0.879
Zn 0.139 0.583 0.378
Zn 0.748 0.165 0.650
H 0.332 0.132 0.929
H 0.892 0.244 0.699
I 0.248 0.900 0.341
I 0.566 0.886 0.696
I 0.170 0.331 0.075
I 0.447 0.710 0.151
I 0.248 0.417 0.785
I 0.928 0.903 0.016
I 0.654 0.488 0.930
I 0.724 0.102 0.206
I 0.948 0.954 0.841
I 0.798 0.688 0.473
I 0.066 0.065 0.551
I 0.525 0.268 0.415
I 0.352 0.469 0.606
I 0.996 0.479 0.283
Zn has 4 H/I at 1.66–2.64 Å.
Volume 33.45 Å³/atom. Energy +2.4 meV/atom.
By those neighbours, the Zn polyhedra share corners and edges with one another and form sheets. All the bonds between cations and anions together form sheets.

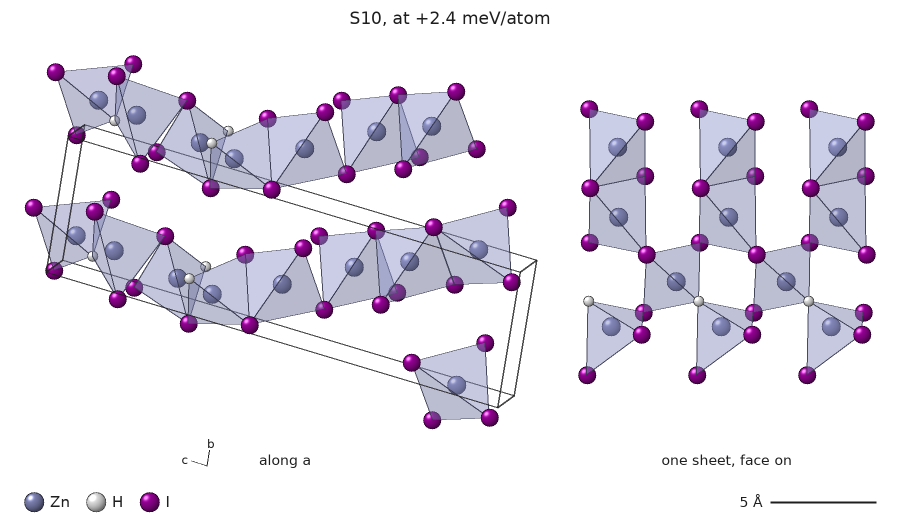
S10, at +2.4 meV/atom, seen along a (left) and as one sheet, face on (right), with its conventional cell outlined. Polyhedra are drawn round Zn.

S11, with 24 atoms in the cell that was calculated:
P1; a 5.340, b 7.392, c 21.982, α 91.4, β 96.1, γ 110.3
Zn 0.175 0.205 0.015
Zn 0.784 0.133 0.261
Zn 0.883 0.802 0.754
Zn 0.060 0.359 0.486
Zn 0.821 0.234 0.112
Zn 0.541 0.011 0.885
Zn 0.430 0.162 0.359
Zn 0.229 0.592 0.627
H 0.650 0.240 0.309
H 0.956 0.126 0.065
I 0.959 0.486 0.720
I 0.617 0.481 0.062
I 0.285 0.899 0.981
I 0.455 0.959 0.162
I 0.303 0.112 0.788
I 0.964 0.321 0.918
I 0.149 0.408 0.211
I 0.624 0.698 0.850
I 0.328 0.472 0.392
I 0.312 0.283 0.586
I 0.636 0.048 0.457
I 0.976 0.669 0.527
I 0.649 0.903 0.657
I 0.987 0.887 0.311
Zn has 4 H/I at 1.66–2.64 Å.
Volume 33.63 Å³/atom. Energy +2.4 meV/atom.
By those neighbours, the Zn polyhedra share corners and edges with one another and form sheets. All the bonds between cations and anions together form sheets.

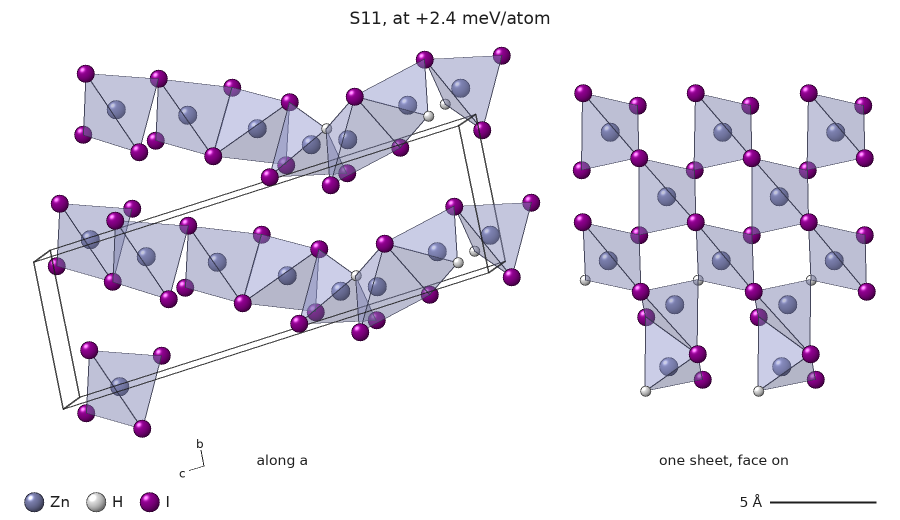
S11, at +2.4 meV/atom, seen along a (left) and as one sheet, face on (right), with its conventional cell outlined. Polyhedra are drawn round Zn.

S12, with 24 atoms in the cell that was calculated:
P1; a 5.227, b 7.383, c 22.328, α 96.0, β 90.9, γ 110.3
Zn 0.742 0.790 0.989
Zn 0.525 0.211 0.263
Zn 0.832 0.863 0.759
Zn 0.433 0.132 0.489
Zn 0.371 0.993 0.120
Zn 0.307 0.757 0.890
Zn 0.961 0.248 0.361
Zn 0.382 0.992 0.629
H 0.696 0.135 0.312
H 0.570 0.867 0.940
I 0.727 0.157 0.722
I 0.478 0.679 0.085
I 0.781 0.306 0.165
I 0.433 0.576 0.795
I 0.165 0.102 0.028
I 0.895 0.509 0.939
I 0.104 0.905 0.218
I 0.169 0.037 0.852
I 0.091 0.960 0.396
I 0.265 0.275 0.587
I 0.836 0.424 0.457
I 0.551 0.848 0.531
I 0.984 0.699 0.663
I 0.368 0.494 0.311
Zn has 4 H/I at 1.66–2.64 Å.
Volume 33.44 Å³/atom. Energy +2.6 meV/atom.
By those neighbours, the Zn polyhedra share corners and edges with one another and form sheets. All the bonds between cations and anions together form sheets.

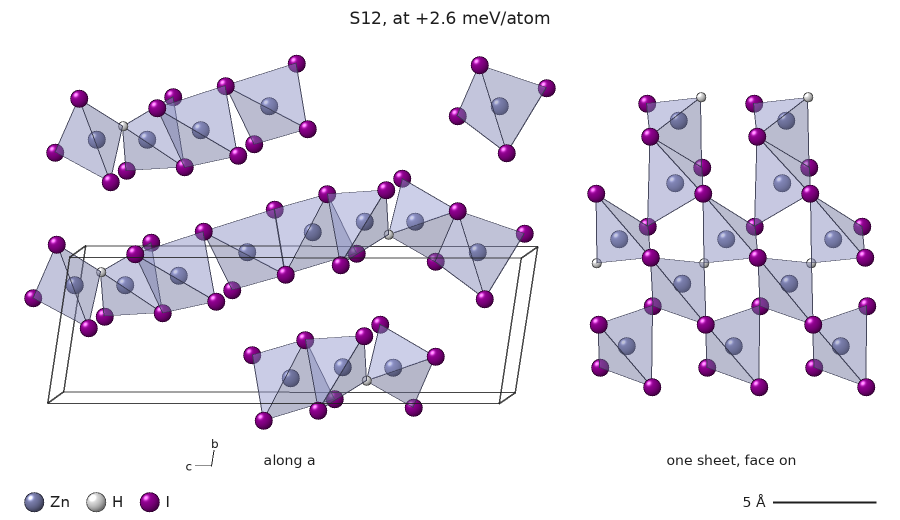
S12, at +2.6 meV/atom, seen along a (left) and as one sheet, face on (right), with its conventional cell outlined. Polyhedra are drawn round Zn.

S13, with 24 atoms in the cell that was calculated:
P1; a 5.215, b 7.389, c 22.219, α 90.0, β 90.8, γ 110.5
Zn 0.772 0.099 0.002
Zn 0.567 0.769 0.739
Zn 0.321 0.274 0.242
Zn 0.698 0.927 0.511
Zn 0.172 0.924 0.872
Zn 0.900 0.269 0.145
Zn 0.150 0.769 0.641
Zn 0.771 0.114 0.370
H 0.406 0.862 0.690
H 0.063 0.177 0.194
I 0.444 0.974 0.278
I 0.574 0.231 0.910
I 0.485 0.978 0.100
I 0.279 0.622 0.834
I 0.738 0.537 0.191
I 0.875 0.794 0.967
I 0.174 0.397 0.046
I 0.990 0.063 0.779
I 0.027 0.068 0.603
I 0.882 0.817 0.413
I 0.288 0.624 0.545
I 0.587 0.224 0.468
I 0.181 0.419 0.338
I 0.727 0.504 0.689
Zn has 4 H/I at 1.66–2.64 Å.
Volume 33.42 Å³/atom. Energy +2.6 meV/atom.
By those neighbours, the Zn polyhedra share corners and edges with one another and form sheets. All the bonds between cations and anions together form sheets.

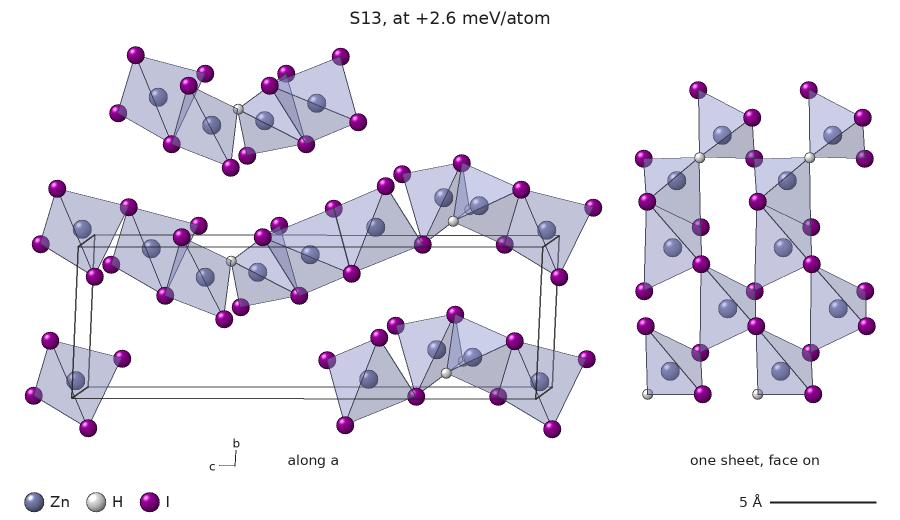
S13, at +2.6 meV/atom, seen along a (left) and as one sheet, face on (right), with its conventional cell outlined. Polyhedra are drawn round Zn.

S14, with 24 atoms in the cell that was calculated:
P1; a 5.218, b 7.393, c 22.404, α 83.4, β 83.4, γ 69.6
Zn 0.261 0.054 0.991
Zn 0.217 0.455 0.730
Zn 0.835 0.619 0.259
Zn 0.280 0.380 0.499
Zn 0.727 0.263 0.862
Zn 0.295 0.829 0.132
Zn 0.664 0.483 0.631
Zn 0.901 0.412 0.402
H 0.486 0.376 0.680
H 0.045 0.491 0.451
I 0.505 0.714 0.358
I 0.618 0.946 0.899
I 0.418 0.137 0.089
I 0.332 0.574 0.825
I 0.684 0.512 0.166
I 0.867 0.367 0.957
I 0.139 0.745 0.034
I 0.076 0.149 0.768
I 0.946 0.935 0.225
I 0.102 0.200 0.593
I 0.403 0.664 0.536
I 0.718 0.132 0.447
I 0.220 0.311 0.303
I 0.809 0.734 0.681
Zn has 4 H/I at 1.66–2.64 Å.
Volume 33.42 Å³/atom. Energy +2.6 meV/atom.
By those neighbours, the Zn polyhedra share corners and edges with one another and form sheets. All the bonds between cations and anions together form sheets.

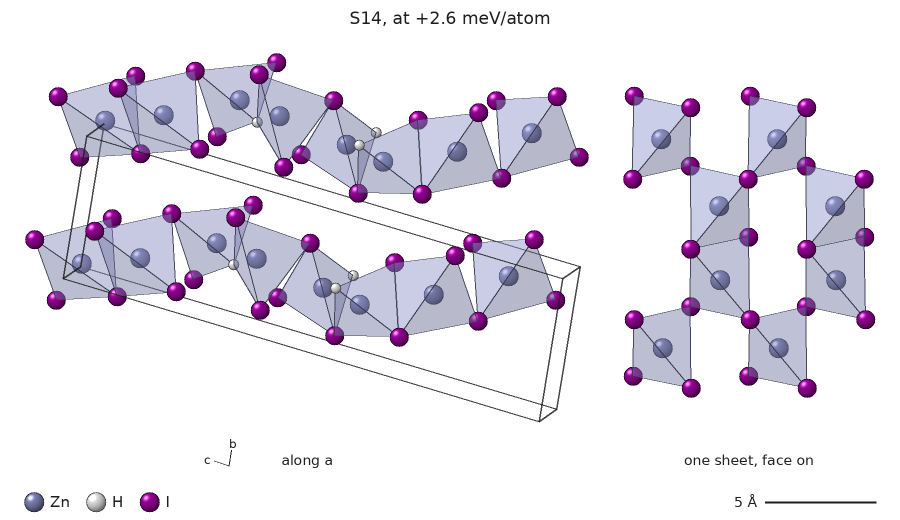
S14, at +2.6 meV/atom, seen along a (left) and as one sheet, face on (right), with its conventional cell outlined. Polyhedra are drawn round Zn.

S15, with 48 atoms in the cell that was calculated:
P1; a 4.209, b 8.262, c 44.856, α 87.4, β 90.0, γ 90.0
Zn 0.254 0.463 0.369
Zn 0.757 0.282 0.095
Zn 0.755 0.247 0.233
Zn 0.129 0.066 0.959
Zn 0.628 0.076 0.919
Zn 0.758 0.144 0.646
Zn 0.763 0.109 0.784
Zn 0.255 0.428 0.508
Zn 0.254 0.963 0.369
Zn 0.757 0.782 0.095
Zn 0.756 0.747 0.233
Zn 0.389 0.565 0.959
Zn 0.890 0.575 0.919
Zn 0.759 0.644 0.646
Zn 0.754 0.609 0.784
Zn 0.255 0.928 0.508
H 0.240 0.074 0.924
H 0.740 0.067 0.955
H 0.778 0.566 0.955
H 0.278 0.575 0.924
I 0.756 0.006 0.197
I 0.755 0.437 0.472
I 0.255 0.238 0.268
I 0.259 0.307 0.993
I 0.759 0.041 0.059
I 0.754 0.472 0.334
I 0.254 0.204 0.405
I 0.257 0.273 0.130
I 0.758 0.368 0.748
I 0.263 0.101 0.819
I 0.255 0.169 0.544
I 0.758 0.403 0.610
I 0.759 0.334 0.886
I 0.258 0.135 0.681
I 0.756 0.506 0.197
I 0.755 0.937 0.472
I 0.255 0.738 0.268
I 0.259 0.807 0.993
I 0.756 0.541 0.059
I 0.754 0.972 0.334
I 0.254 0.704 0.405
I 0.257 0.773 0.130
I 0.758 0.868 0.748
I 0.254 0.601 0.819
I 0.255 0.669 0.544
I 0.758 0.903 0.610
I 0.759 0.834 0.886
I 0.258 0.635 0.681
Zn has 4 H/I at 1.64–2.63 Å (uncounted ones from 2.58).
Volume 32.46 Å³/atom. Energy +2.7 meV/atom.
By those neighbours, the Zn polyhedra share corners with one another and form sheets. All the bonds between cations and anions together form sheets.

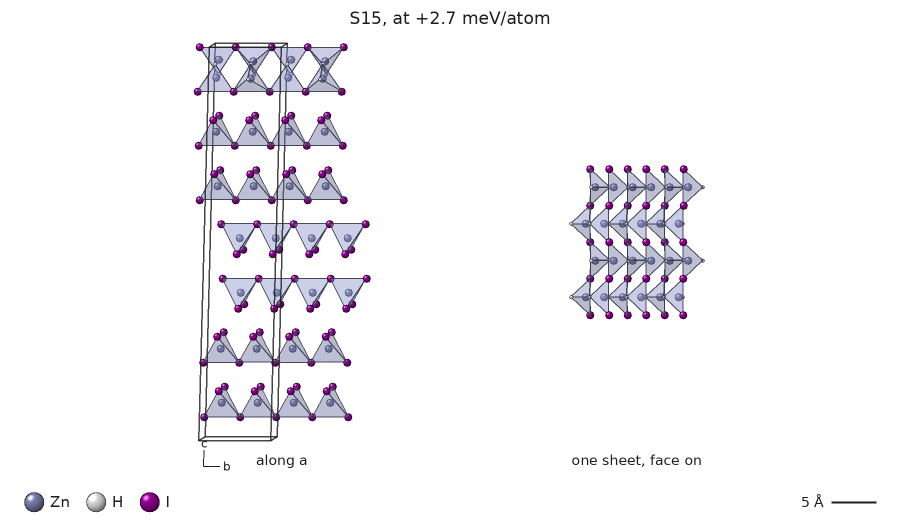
S15, at +2.7 meV/atom, seen along a (left) and as one sheet, face on (right), with its conventional cell outlined. Polyhedra are drawn round Zn.

S16, with 48 atoms in the cell that was calculated:
P1; a 5.200, b 13.875, c 22.659, α 77.3, β 90.0, γ 89.9
Zn 0.582 0.765 0.869
Zn 0.517 0.149 0.239
Zn 0.995 0.116 0.106
Zn 0.584 0.149 0.006
Zn 0.016 0.190 0.371
Zn 0.995 0.801 0.770
Zn 0.516 0.770 0.638
Zn 0.514 0.230 0.504
Zn 0.083 0.264 0.872
Zn 0.523 0.648 0.239
Zn 0.494 0.614 0.098
Zn 0.082 0.647 0.000
Zn 0.519 0.690 0.378
Zn 0.493 0.298 0.772
Zn 0.013 0.268 0.638
Zn 0.018 0.730 0.508
H 0.789 0.179 0.055
H 0.790 0.736 0.820
H 0.287 0.678 0.049
H 0.289 0.234 0.822
I 0.767 0.289 0.277
I 0.269 0.051 0.334
I 0.270 0.250 0.144
I 0.772 0.010 0.202
I 0.289 0.000 0.057
I 0.801 0.807 0.964
I 0.305 0.604 0.906
I 0.288 0.915 0.820
I 0.772 0.908 0.675
I 0.270 0.667 0.732
I 0.270 0.869 0.544
I 0.268 0.131 0.599
I 0.775 0.830 0.412
I 0.768 0.092 0.466
I 0.268 0.782 0.281
I 0.775 0.557 0.335
I 0.762 0.744 0.142
I 0.271 0.514 0.196
I 0.794 0.496 0.052
I 0.301 0.309 0.966
I 0.802 0.104 0.911
I 0.788 0.414 0.821
I 0.270 0.405 0.676
I 0.770 0.165 0.733
I 0.766 0.368 0.543
I 0.767 0.630 0.601
I 0.265 0.329 0.409
I 0.263 0.589 0.470
Zn has 4 H/I at 1.66–2.65 Å.
Volume 33.22 Å³/atom. Energy +2.8 meV/atom.
By those neighbours, the Zn polyhedra share corners and edges with one another and form sheets. All the bonds between cations and anions together form sheets.

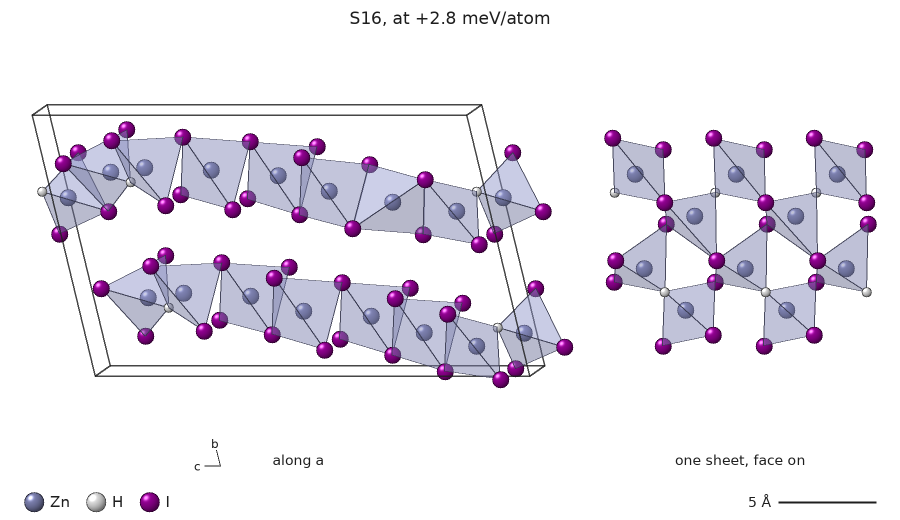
S16, at +2.8 meV/atom, seen along a (left) and as one sheet, face on (right), with its conventional cell outlined. Polyhedra are drawn round Zn.

S17, with 48 atoms in the cell that was calculated:
P1; a 5.255, b 7.431, c 43.725, α 86.1, β 90.0, γ 69.3
Zn 0.695 0.550 0.056
Zn 0.740 0.460 0.392
Zn 0.361 0.259 0.457
Zn 0.785 0.202 0.506
Zn 0.615 0.695 0.323
Zn 0.298 0.343 0.122
Zn 0.901 0.136 0.188
Zn 0.501 0.927 0.253
Zn 0.419 0.144 0.556
Zn 0.922 0.968 0.873
Zn 0.522 0.943 0.922
Zn 0.094 0.756 0.989
Zn 0.502 0.847 0.805
Zn 0.002 0.947 0.621
Zn 0.616 0.755 0.688
Zn 0.042 0.727 0.738
H 0.543 0.333 0.481
H 0.769 0.863 0.897
H 0.673 0.070 0.531
H 0.783 0.833 0.713
I 0.327 0.770 0.372
I 0.023 0.385 0.342
I 0.936 0.567 0.440
I 0.632 0.149 0.407
I 0.215 0.972 0.479
I 0.288 0.863 0.037
I 0.998 0.444 0.008
I 0.890 0.656 0.103
I 0.600 0.237 0.074
I 0.493 0.448 0.170
I 0.204 0.030 0.140
I 0.090 0.239 0.236
I 0.812 0.820 0.206
I 0.708 0.007 0.303
I 0.400 0.618 0.273
I 0.614 0.138 0.825
I 0.339 0.684 0.853
I 0.091 0.219 0.898
I 0.683 0.066 0.971
I 0.398 0.641 0.942
I 0.986 0.432 0.534
I 0.585 0.259 0.605
I 0.294 0.840 0.572
I 0.188 0.057 0.669
I 0.897 0.636 0.639
I 0.461 0.478 0.712
I 0.177 0.009 0.758
I 0.905 0.555 0.786
Zn has 4 H/I at 1.66–2.65 Å.
Volume 33.19 Å³/atom. Energy +2.8 meV/atom.

S18, with 24 atoms in the cell that was calculated:
P1; a 5.217, b 7.389, c 22.362, α 96.5, β 90.0, γ 110.5
Zn 0.224 0.863 0.012
Zn 0.123 0.792 0.241
Zn 0.845 0.127 0.744
Zn 0.332 0.207 0.504
Zn 0.693 0.755 0.142
Zn 0.282 0.998 0.872
Zn 0.745 0.998 0.373
Zn 0.936 0.241 0.602
H 0.956 0.866 0.191
H 0.088 0.129 0.553
I 0.553 0.100 0.280
I 0.531 0.967 0.646
I 0.565 0.039 0.104
I 0.397 0.717 0.914
I 0.276 0.508 0.191
I 0.677 0.293 0.838
I 0.818 0.573 0.046
I 0.107 0.145 0.969
I 0.950 0.832 0.778
I 0.161 0.316 0.410
I 0.454 0.896 0.468
I 0.761 0.490 0.556
I 0.237 0.407 0.701
I 0.846 0.681 0.336
Zn has 4 H/I at 1.66–2.64 Å.
Volume 33.40 Å³/atom. Energy +3.0 meV/atom.

S19, with 24 atoms in the cell that was calculated:
P1; a 5.390, b 7.499, c 21.445, α 82.7, β 82.9, γ 69.1
Zn 0.177 0.013 0.002
Zn 0.828 0.818 0.761
Zn 0.895 0.176 0.232
Zn 0.111 0.505 0.503
Zn 0.637 0.982 0.904
Zn 0.512 0.035 0.101
Zn 0.475 0.660 0.632
Zn 0.259 0.332 0.361
H 0.436 0.895 0.954
H 0.275 0.126 0.051
I 0.735 0.521 0.733
I 0.981 0.474 0.264
I 0.411 0.109 0.797
I 0.318 0.881 0.203
I 0.779 0.253 0.939
I 0.955 0.767 0.061
I 0.065 0.697 0.867
I 0.629 0.323 0.132
I 0.390 0.362 0.600
I 0.349 0.621 0.400
I 0.695 0.801 0.532
I 0.021 0.216 0.464
I 0.677 0.036 0.333
I 0.063 0.957 0.663
Zn has 4 H/I at 1.67–2.65 Å.
Volume 33.34 Å³/atom. Energy +3.0 meV/atom.

S20, with 48 atoms in the cell that was calculated:
P1; a 5.285, b 7.436, c 43.444, α 90.8, β 90.0, γ 110.7
Zn 0.208 0.339 0.947
Zn 0.211 0.389 0.609
Zn 0.791 0.373 0.560
Zn 0.352 0.494 0.492
Zn 0.331 0.576 0.681
Zn 0.615 0.154 0.881
Zn 0.023 0.969 0.816
Zn 0.433 0.782 0.751
Zn 0.758 0.483 0.442
Zn 0.992 0.737 0.128
Zn 0.368 0.699 0.079
Zn 0.799 0.526 0.013
Zn 0.407 0.776 0.178
Zn 0.196 0.319 0.376
Zn 0.605 0.134 0.310
Zn 0.011 0.948 0.244
H 0.046 0.475 0.584
H 0.230 0.858 0.154
H 0.110 0.616 0.103
H 0.509 0.397 0.468
I 0.625 0.684 0.631
I 0.934 0.273 0.660
I 0.375 0.119 0.587
I 0.654 0.659 0.540
I 0.931 0.207 0.513
I 0.613 0.645 0.965
I 0.901 0.220 0.996
I 0.020 0.460 0.899
I 0.306 0.033 0.930
I 0.428 0.274 0.833
I 0.712 0.847 0.864
I 0.841 0.088 0.767
I 0.115 0.660 0.798
I 0.234 0.880 0.701
I 0.537 0.481 0.730
I 0.558 0.497 0.156
I 0.796 0.977 0.101
I 0.211 0.832 0.030
I 0.496 0.401 0.062
I 0.185 0.751 0.466
I 0.604 0.622 0.394
I 0.886 0.188 0.423
I 0.010 0.440 0.327
I 0.297 0.013 0.358
I 0.418 0.254 0.261
I 0.706 0.829 0.292
I 0.832 0.073 0.195
I 0.117 0.642 0.227
Zn has 4 H/I at 1.66–2.65 Å.
Volume 33.27 Å³/atom. Energy +3.0 meV/atom.

S21, with 48 atoms in the cell that was calculated:
P1; a 5.191, b 13.863, c 22.145, α 89.6, β 90.0, γ 89.9
Zn 0.094 0.670 0.139
Zn 0.593 0.912 0.737
Zn 0.073 0.833 0.871
Zn 0.574 0.747 0.005
Zn 0.003 0.913 0.637
Zn 0.506 0.670 0.239
Zn 0.028 0.748 0.371
Zn 0.526 0.835 0.504
Zn 0.593 0.165 0.134
Zn 0.095 0.414 0.740
Zn 0.575 0.335 0.872
Zn 0.073 0.247 0.003
Zn 0.508 0.414 0.642
Zn 0.005 0.164 0.231
Zn 0.036 0.247 0.372
Zn 0.029 0.338 0.512
H 0.799 0.866 0.688
H 0.300 0.716 0.188
H 0.300 0.367 0.691
H 0.798 0.212 0.182
I 0.802 0.547 0.690
I 0.317 0.765 0.777
I 0.815 0.985 0.833
I 0.819 0.682 0.910
I 0.319 0.898 0.965
I 0.316 0.596 0.044
I 0.817 0.817 0.099
I 0.800 0.537 0.189
I 0.283 0.596 0.334
I 0.782 0.817 0.277
I 0.781 0.683 0.466
I 0.279 0.900 0.409
I 0.282 0.766 0.599
I 0.781 0.986 0.542
I 0.297 0.045 0.687
I 0.819 0.266 0.778
I 0.317 0.487 0.835
I 0.321 0.182 0.909
I 0.820 0.399 0.967
I 0.819 0.093 0.039
I 0.317 0.314 0.098
I 0.305 0.031 0.184
I 0.783 0.099 0.329
I 0.275 0.310 0.275
I 0.287 0.190 0.468
I 0.781 0.396 0.414
I 0.777 0.265 0.603
I 0.291 0.489 0.546
Zn has 4 H/I at 1.66–2.65 Å.
Volume 33.20 Å³/atom. Energy +3.1 meV/atom.

S22, with 24 atoms in the cell that was calculated:
P-1; a 8.240, b 8.240, c 13.394, α 101.9, β 101.9, γ 104.5
Zn 2i 0.263 0.842 0.155
Zn 2i 0.158 0.738 0.346
Zn 2i 0.223 0.189 0.853
Zn 2i 0.190 0.224 0.353
H 2i 0.259 0.742 0.250
I 2i 0.040 0.251 0.986
I 2i 0.270 0.549 0.464
I 2i 0.138 0.862 0.750
I 2i 0.615 0.817 0.775
I 2i 0.548 0.270 0.963
I 2i 0.252 0.041 0.486
I 2i 0.182 0.385 0.725
Zn has 4 H/I at 1.66–2.62 Å.
Volume 34.54 Å³/atom. Energy +3.1 meV/atom.
By those neighbours, the Zn polyhedra share corners with one another and form sheets. All the bonds between cations and anions together form sheets.

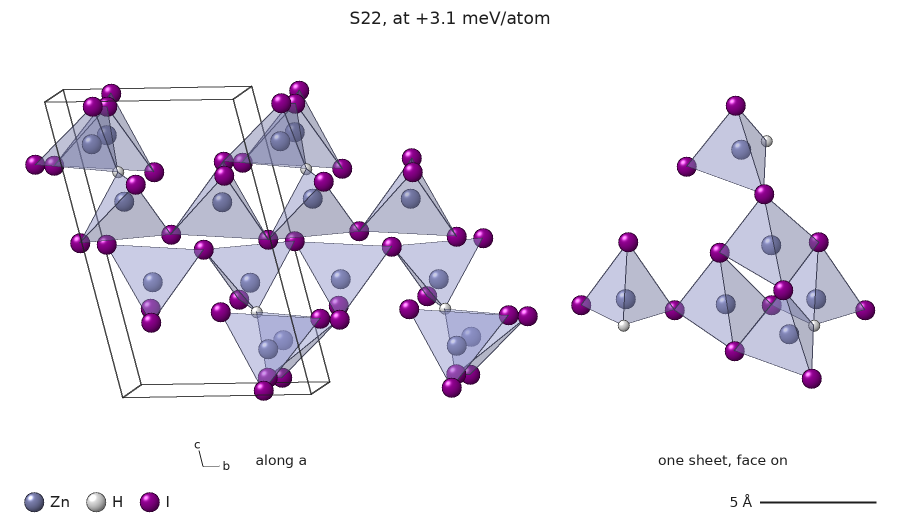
S22, at +3.1 meV/atom, seen along a (left) and as one sheet, face on (right), with its conventional cell outlined. Polyhedra are drawn round Zn.

S23, with 24 atoms in the cell that was calculated:
P1; a 5.172, b 7.391, c 22.519, α 83.3, β 83.4, γ 69.6
Zn 0.259 0.684 0.364
Zn 0.903 0.038 0.772
Zn 0.350 0.231 0.642
Zn 0.300 0.457 0.503
Zn 0.279 0.009 0.871
Zn 0.725 0.892 0.234
Zn 0.215 0.084 0.102
Zn 0.662 0.112 0.004
H 0.045 0.117 0.822
H 0.485 0.004 0.053
I 0.723 0.758 0.821
I 0.498 0.346 0.734
I 0.227 0.919 0.676
I 0.958 0.540 0.599
I 0.686 0.145 0.545
I 0.415 0.770 0.461
I 0.137 0.373 0.407
I 0.864 0.997 0.329
I 0.615 0.575 0.272
I 0.329 0.204 0.197
I 0.074 0.778 0.140
I 0.806 0.364 0.053
I 0.400 0.292 0.909
I 0.103 0.829 0.965
Zn has 4 H/I at 1.66–2.64 Å.
Volume 33.28 Å³/atom. Energy +3.1 meV/atom.

S24, with 24 atoms in the cell that was calculated:
P-1; a 8.209, b 8.210, c 12.899, α 91.3, β 91.3, γ 103.2
Zn 2i 0.771 0.423 0.346
Zn 2i 0.577 0.229 0.154
Zn 2i 0.253 0.061 0.653
Zn 2i 0.060 0.253 0.153
H 2i 0.629 0.371 0.250
I 2i 0.251 0.817 0.520
I 2i 0.329 0.294 0.043
I 2i 0.974 0.027 0.750
I 2i 0.184 0.749 0.980
I 2i 0.922 0.493 0.718
I 2i 0.295 0.329 0.543
I 2i 0.507 0.079 0.781
Zn has 4 H/I at 1.66–2.62 Å.
Volume 35.25 Å³/atom. Energy +3.2 meV/atom.
By those neighbours, the Zn polyhedra share corners with one another and form sheets. All the bonds between cations and anions together form sheets.

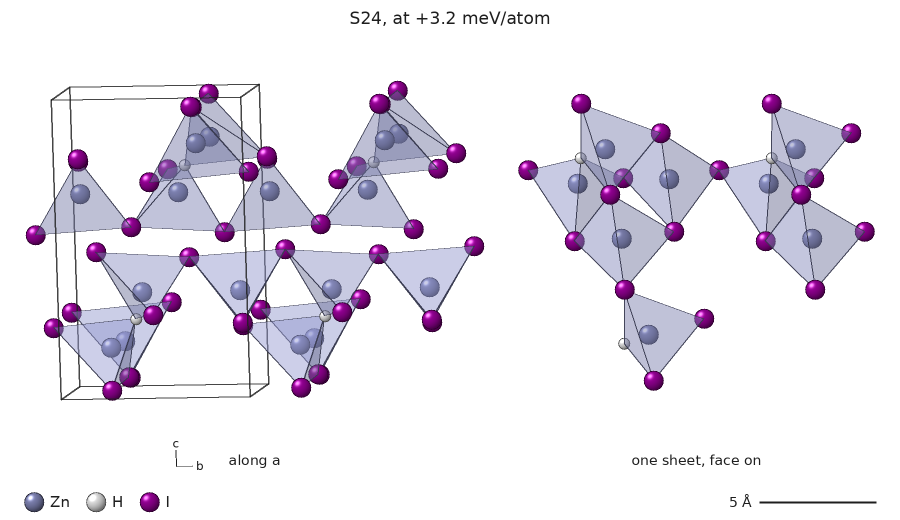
S24, at +3.2 meV/atom, seen along a (left) and as one sheet, face on (right), with its conventional cell outlined. Polyhedra are drawn round Zn.

S25, with 24 atoms in the cell that was calculated:
P1; a 4.134, b 4.212, c 45.271, α 90.0, β 90.3, γ 90.0
Zn 0.554 0.816 0.632
Zn 0.562 0.820 0.904
Zn 0.055 0.319 0.767
Zn 0.028 0.685 0.049
Zn 0.031 0.185 0.089
Zn 0.054 0.313 0.359
Zn 0.046 0.318 0.222
Zn 0.557 0.812 0.496
H 0.029 0.300 0.054
H 0.030 0.800 0.085
I 0.557 0.320 0.803
I 0.557 0.313 0.531
I 0.053 0.819 0.732
I 0.527 0.842 0.017
I 0.061 0.819 0.868
I 0.554 0.316 0.667
I 0.052 0.815 0.597
I 0.565 0.320 0.938
I 0.548 0.317 0.258
I 0.043 0.817 0.187
I 0.056 0.811 0.460
I 0.555 0.313 0.395
I 0.532 0.343 0.121
I 0.052 0.813 0.324
Zn has 4 H/I at 1.63–2.63 Å (uncounted ones from 2.60).
Volume 32.85 Å³/atom. Energy +3.2 meV/atom.

S26, with 48 atoms in the cell that was calculated:
P1; a 5.435, b 15.639, c 19.959, α 76.3, β 82.4, γ 80.3
Zn 0.660 0.236 0.977
Zn 0.385 0.653 0.038
Zn 0.975 0.566 0.139
Zn 0.147 0.388 0.846
Zn 0.636 0.539 0.715
Zn 0.429 0.494 0.291
Zn 0.879 0.809 0.913
Zn 0.180 0.086 0.105
Zn 0.617 0.849 0.461
Zn 0.343 0.265 0.522
Zn 0.856 0.113 0.653
Zn 0.028 0.936 0.360
Zn 0.574 0.008 0.208
Zn 0.367 0.963 0.784
Zn 0.824 0.415 0.394
Zn 0.123 0.693 0.586
H 0.156 0.644 0.103
H 0.651 0.418 0.330
H 0.847 0.858 0.396
H 0.353 0.083 0.169
I 0.445 0.391 0.731
I 0.740 0.515 0.051
I 0.614 0.636 0.219
I 0.826 0.535 0.829
I 0.211 0.665 0.920
I 0.341 0.383 0.961
I 0.955 0.241 0.862
I 0.460 0.092 0.987
I 0.584 0.798 0.030
I 0.846 0.231 0.093
I 0.225 0.421 0.209
I 0.061 0.553 0.375
I 0.313 0.684 0.701
I 0.934 0.545 0.600
I 0.389 0.865 0.280
I 0.663 0.118 0.538
I 0.558 0.110 0.768
I 0.778 0.081 0.289
I 0.157 0.270 0.405
I 0.048 0.260 0.637
I 0.264 0.987 0.447
I 0.419 0.704 0.469
I 0.690 0.817 0.798
I 0.544 0.409 0.511
I 0.792 0.836 0.579
I 0.177 0.967 0.670
I 0.069 0.956 0.899
I 0.942 0.948 0.123
Zn has 4 H/I at 1.67–2.64 Å.
Volume 33.68 Å³/atom. Energy +3.3 meV/atom.

S27, with 24 atoms in the cell that was calculated:
P-1; a 8.217, b 8.237, c 13.257, α 85.0, β 73.9, γ 76.2
Zn 2i 0.760 0.233 0.846
Zn 2i 0.655 0.427 0.654
Zn 2i 0.726 0.743 0.146
Zn 2i 0.683 0.942 0.654
H 2i 0.756 0.376 0.750
I 2i 0.541 0.741 0.015
I 2i 0.772 0.674 0.541
I 2i 0.644 0.023 0.246
I 2i 0.259 0.814 0.481
I 2i 0.119 0.074 0.221
I 2i 0.050 0.711 0.037
I 2i 0.685 0.490 0.276
Zn has 4 H/I at 1.66–2.63 Å.
Volume 34.86 Å³/atom. Energy +3.3 meV/atom.
By those neighbours, the Zn polyhedra share corners with one another and form sheets. All the bonds between cations and anions together form sheets.

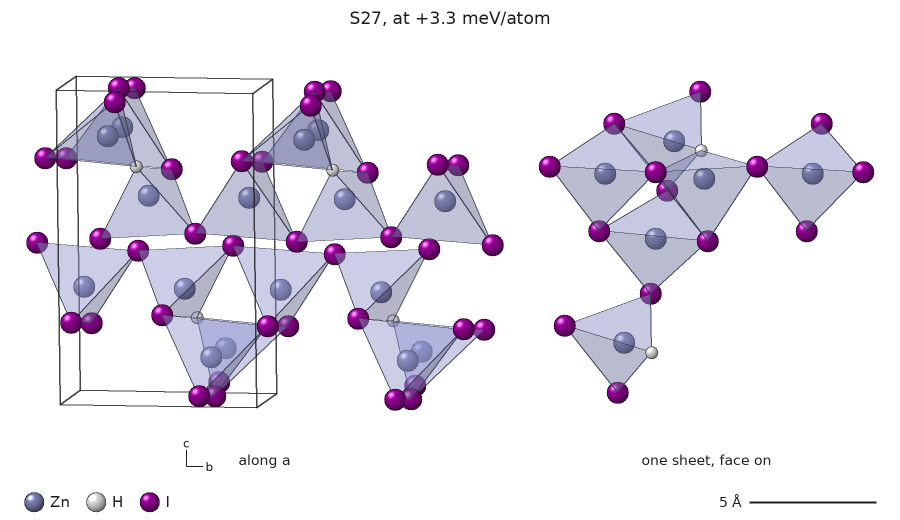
S27, at +3.3 meV/atom, seen along a (left) and as one sheet, face on (right), with its conventional cell outlined. Polyhedra are drawn round Zn.

S28, with 24 atoms in the cell that was calculated:
P1; a 5.250, b 7.396, c 22.313, α 83.7, β 90.0, γ 69.3
Zn 0.054 0.211 0.994
Zn 0.540 0.131 0.754
Zn 0.262 0.794 0.256
Zn 0.666 0.879 0.496
Zn 0.450 0.245 0.897
Zn 0.641 0.002 0.125
Zn 0.106 0.005 0.625
Zn 0.691 0.762 0.353
H 0.428 0.872 0.304
H 0.298 0.133 0.946
I 0.431 0.839 0.720
I 0.225 0.320 0.089
I 0.150 0.412 0.798
I 0.542 0.684 0.161
I 0.624 0.494 0.944
I 0.933 0.901 0.030
I 0.853 0.972 0.852
I 0.832 0.104 0.219
I 0.005 0.712 0.588
I 0.821 0.036 0.397
I 0.265 0.171 0.530
I 0.556 0.597 0.452
I 0.114 0.512 0.307
I 0.713 0.298 0.662
Zn has 4 H/I at 1.66–2.64 Å.
Volume 33.53 Å³/atom. Energy +3.7 meV/atom.

S29, with 24 atoms in the cell that was calculated:
P1; a 5.343, b 7.485, c 21.575, α 83.1, β 82.9, γ 69.2
Zn 0.361 0.355 0.367
Zn 0.380 0.859 0.775
Zn 0.038 0.712 0.647
Zn 0.206 0.532 0.507
Zn 0.924 0.882 0.875
Zn 0.998 0.200 0.237
Zn 0.639 0.046 0.105
Zn 0.258 0.904 0.974
H 0.182 0.770 0.825
H 0.022 0.994 0.924
I 0.517 0.127 0.815
I 0.812 0.566 0.745
I 0.142 0.009 0.672
I 0.460 0.421 0.609
I 0.789 0.824 0.543
I 0.122 0.239 0.469
I 0.452 0.646 0.405
I 0.779 0.059 0.337
I 0.081 0.498 0.270
I 0.417 0.906 0.205
I 0.729 0.341 0.139
I 0.062 0.750 0.075
I 0.375 0.193 0.006
I 0.703 0.635 0.934
Zn has 4 H/I at 1.67–2.65 Å.
Volume 33.23 Å³/atom. Energy +3.7 meV/atom.

S30, with 24 atoms in the cell that was calculated:
P1; a 5.376, b 7.401, c 21.912, α 91.2, β 96.3, γ 110.6
Zn 0.202 0.418 0.861
Zn 0.949 0.573 0.246
Zn 0.161 0.314 0.009
Zn 0.808 0.351 0.105
Zn 0.605 0.784 0.374
Zn 0.557 0.391 0.763
Zn 0.924 0.200 0.633
Zn 0.265 0.992 0.503
H 0.025 0.425 0.054
H 0.339 0.313 0.814
I 0.371 0.883 0.276
I 0.681 0.468 0.340
I 0.712 0.657 0.144
I 0.029 0.262 0.207
I 0.361 0.072 0.062
I 0.530 0.590 0.960
I 0.836 0.141 0.910
I 0.000 0.666 0.811
I 0.347 0.510 0.666
I 0.667 0.087 0.729
I 0.685 0.303 0.537
I 0.007 0.888 0.599
I 0.026 0.094 0.407
I 0.346 0.679 0.469
Zn has 4 H/I at 1.65–2.65 Å.
Volume 33.74 Å³/atom. Energy +3.7 meV/atom.

S31, with 48 atoms in the cell that was calculated:
P1; a 5.257, b 7.434, c 43.745, α 86.8, β 86.6, γ 69.3
Zn 0.602 0.680 0.057
Zn 0.430 0.675 0.394
Zn 0.010 0.495 0.459
Zn 0.401 0.458 0.508
Zn 0.353 0.892 0.324
Zn 0.163 0.490 0.123
Zn 0.725 0.299 0.189
Zn 0.284 0.106 0.254
Zn 0.006 0.442 0.559
Zn 0.944 0.050 0.874
Zn 0.512 0.039 0.924
Zn 0.042 0.870 0.991
Zn 0.566 0.911 0.807
Zn 0.376 0.449 0.608
Zn 0.792 0.591 0.674
Zn 0.180 0.752 0.741
H 0.178 0.578 0.482
H 0.774 0.952 0.899
H 0.259 0.339 0.533
H 0.118 0.546 0.585
I 0.031 0.980 0.374
I 0.746 0.585 0.344
I 0.597 0.797 0.441
I 0.314 0.367 0.409
I 0.849 0.217 0.482
I 0.206 0.988 0.039
I 0.935 0.562 0.009
I 0.767 0.798 0.105
I 0.496 0.372 0.075
I 0.328 0.607 0.171
I 0.058 0.182 0.142
I 0.884 0.415 0.238
I 0.624 0.988 0.207
I 0.459 0.198 0.304
I 0.170 0.802 0.275
I 0.667 0.207 0.826
I 0.373 0.761 0.854
I 0.097 0.308 0.899
I 0.643 0.175 0.972
I 0.376 0.742 0.943
I 0.575 0.707 0.534
I 0.807 0.185 0.583
I 0.499 0.738 0.626
I 0.207 0.292 0.657
I 0.887 0.890 0.693
I 0.591 0.452 0.722
I 0.274 0.051 0.759
I 0.979 0.612 0.788
Zn has 4 H/I at 1.67–2.66 Å.
Volume 33.23 Å³/atom. Energy +3.8 meV/atom.

S32, with 24 atoms in the cell that was calculated:
P1; a 5.245, b 7.392, c 22.168, α 89.5, β 90.0, γ 69.3
Zn 0.806 0.750 0.981
Zn 0.795 0.910 0.753
Zn 0.171 0.089 0.252
Zn 0.643 0.252 0.492
Zn 0.394 0.748 0.884
Zn 0.757 0.915 0.124
Zn 0.206 0.088 0.622
Zn 0.056 0.252 0.395
H 0.552 0.843 0.932
H 0.896 0.157 0.443
I 0.388 0.215 0.716
I 0.468 0.963 0.350
I 0.653 0.619 0.080
I 0.690 0.605 0.789
I 0.354 0.222 0.159
I 0.237 0.483 0.935
I 0.929 0.039 0.026
I 0.970 0.045 0.848
I 0.074 0.782 0.217
I 0.797 0.394 0.586
I 0.516 0.954 0.528
I 0.222 0.517 0.441
I 0.771 0.384 0.296
I 0.104 0.783 0.659
Zn has 4 H/I at 1.66–2.64 Å.
Volume 33.49 Å³/atom. Energy +3.9 meV/atom.

S33, with 48 atoms in the cell that was calculated:
P1; a 5.288, b 7.395, c 44.192, α 91.3, β 93.1, γ 110.7
Zn 0.009 0.870 0.491
Zn 0.792 0.675 0.378
Zn 0.815 0.881 0.113
Zn 0.538 0.282 0.247
Zn 0.393 0.856 0.443
Zn 0.197 0.861 0.065
Zn 0.166 0.478 0.312
Zn 0.914 0.083 0.183
Zn 0.291 0.989 0.992
Zn 0.077 0.799 0.878
Zn 0.387 0.568 0.627
Zn 0.815 0.429 0.747
Zn 0.674 0.976 0.944
Zn 0.937 0.726 0.563
Zn 0.451 0.606 0.813
Zn 0.377 0.420 0.699
H 0.155 0.769 0.467
H 0.050 0.965 0.088
H 0.440 0.889 0.968
H 0.644 0.518 0.723
I 0.331 0.393 0.199
I 0.883 0.365 0.360
I 0.707 0.182 0.133
I 0.592 0.145 0.042
I 0.210 0.984 0.395
I 0.376 0.607 0.090
I 0.827 0.127 0.468
I 0.899 0.703 0.015
I 0.509 0.553 0.425
I 0.253 0.167 0.295
I 0.953 0.591 0.265
I 0.620 0.968 0.230
I 0.004 0.776 0.163
I 0.580 0.788 0.330
I 0.169 0.490 0.860
I 0.242 0.703 0.676
I 0.320 0.015 0.541
I 0.494 0.108 0.896
I 0.044 0.424 0.581
I 0.108 0.246 0.969
I 0.613 0.588 0.514
I 0.793 0.675 0.926
I 0.779 0.870 0.610
I 0.546 0.297 0.795
I 0.247 0.730 0.766
I 0.960 0.160 0.722
I 0.503 0.277 0.649
I 0.866 0.914 0.831
Zn has 4 H/I at 1.65–2.65 Å.
Volume 33.60 Å³/atom. Energy +3.9 meV/atom.

S34, with 24 atoms in the cell that was calculated:
P1; a 5.247, b 7.400, c 22.150, α 89.8, β 89.3, γ 69.2
Zn 0.324 0.912 0.999
Zn 0.197 0.244 0.738
Zn 0.948 0.739 0.236
Zn 0.218 0.090 0.507
Zn 0.748 0.088 0.870
Zn 0.367 0.738 0.141
Zn 0.614 0.244 0.640
Zn 0.817 0.915 0.378
H 0.452 0.151 0.689
H 0.109 0.834 0.188
I 0.531 0.033 0.279
I 0.652 0.781 0.907
I 0.492 0.031 0.098
I 0.340 0.390 0.833
I 0.790 0.473 0.189
I 0.917 0.217 0.965
I 0.219 0.613 0.042
I 0.068 0.949 0.776
I 0.037 0.950 0.601
I 0.921 0.219 0.412
I 0.325 0.391 0.544
I 0.621 0.783 0.470
I 0.222 0.615 0.336
I 0.773 0.509 0.689
Zn has 4 H/I at 1.65–2.65 Å.
Volume 33.51 Å³/atom. Energy +4.0 meV/atom.

S35, with 24 atoms in the cell that was calculated:
P2; a 8.760, b 5.366, c 17.318, α 90.0, β 98.8, γ 90.0
Zn 2e 0.563 0.742 0.263
Zn 2e 0.843 0.227 0.391
Zn 1b 0.000 0.832 0.500
Zn 2e 0.721 0.242 0.868
Zn 1a 0.000 0.743 0.000
H 2e 0.149 0.011 0.539
I 2e 0.912 0.515 0.602
I 2e 0.813 0.002 0.256
I 2e 0.595 0.500 0.396
I 2e 0.024 0.497 0.132
I 2e 0.693 0.997 0.735
I 2e 0.467 0.498 0.869
I 2e 0.256 0.996 0.000
Zn has 4 H/I at 1.67–2.65 Å.
Volume 33.52 Å³/atom. Energy +4.1 meV/atom.

S394, with 36 atoms in the cell that was calculated:
P1; a 7.920, b 13.780, c 13.853, α 62.7, β 89.1, γ 85.1
Zn 0.754 0.513 0.980
Zn 0.482 0.050 0.459
Zn 0.695 0.200 0.005
Zn 0.229 0.796 0.499
Zn 0.521 0.781 0.751
Zn 0.985 0.233 0.749
Zn 0.233 0.495 0.511
Zn 0.002 0.935 0.043
Zn 0.248 0.218 0.481
Zn 0.808 0.769 0.022
Zn 0.022 0.672 0.329
Zn 0.434 0.315 0.189
H 0.901 0.885 0.974
H 0.103 0.542 0.402
H 0.343 0.093 0.524
I 0.913 0.323 0.023
I 0.999 0.629 0.983
I 0.710 0.920 0.605
I 0.186 0.086 0.905
I 0.633 0.586 0.783
I 0.077 0.429 0.696
I 0.790 0.001 0.151
I 0.387 0.258 0.037
I 0.927 0.759 0.457
I 0.206 0.817 0.678
I 0.669 0.217 0.810
I 0.452 0.342 0.509
I 0.442 0.638 0.503
I 0.231 0.788 0.181
I 0.678 0.194 0.324
I 0.508 0.517 0.105
I 0.329 0.977 0.342
I 0.962 0.191 0.584
I 0.514 0.831 0.913
I 0.740 0.675 0.231
I 0.141 0.316 0.279
Zn has 4 H/I at 1.65–2.65 Å.
Volume 37.18 Å³/atom. Energy +13.7 meV/atom.
By those neighbours, the Zn polyhedra share corners with one another and form a three-dimensional network. All the bonds between cations and anions together form a three-dimensional network.

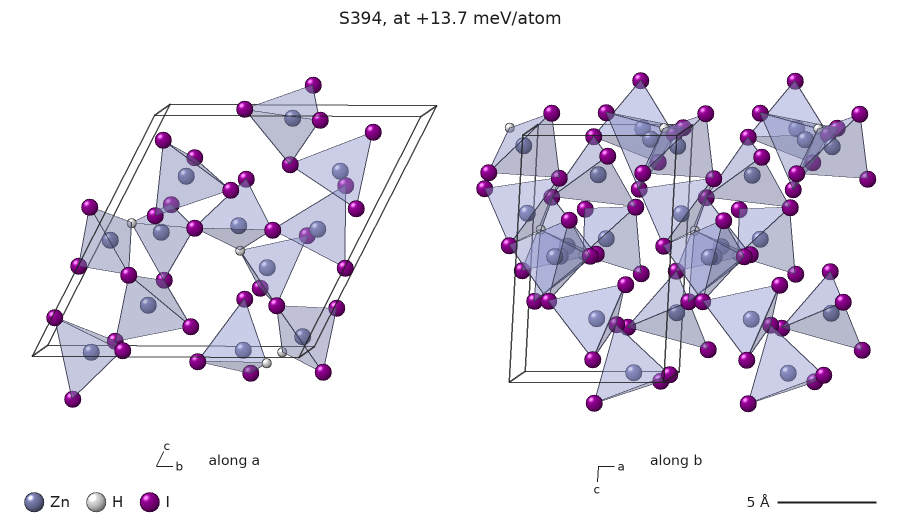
S394, at +13.7 meV/atom, seen along a (left) and along b (right), with its conventional cell outlined. Polyhedra are drawn round Zn.

The lowest state's formation energy from the elements is -0.627 eV per atom. It lies at +24.9 meV/atom against the lowest mixture of the competing phases that were tried. At 0 K in this potential, Zn4HI7 is unstable against decomposition into ZnI2, Zn and H2. In this potential, at 100, 200, 300, 450, 600 and 750 K Zn4HI7 is unstable, and would split into Zn, ZnI2 and H2 gas; at 900 K it is unstable, and would split into Zn, H2 gas and ZnI2 gas.
